# The orderings of Mn3VSb3O13 on framework F1

The nominal charges in Mn3VSb3O13 are Mn +2, V +5, Sb +5 and O -2. This lists ways in which its elements can be arranged on one framework, each relaxed, atoms and cell together. These energies come from a learned interatomic potential, not from DFT, and are for static structures at zero pressure.

Framework F1 was taken from state S3. In its cell of 40 atoms, V and Mn share sites, which gives 28 arrangements. With the shared sites taken as alike it has space group P-1, and 2 symmetry operations map the cell on itself. Symmetry leaves 16 distinct ones, and all were relaxed.

The mean cell, in Å and degrees: a 5.200, b 9.590, c 9.884, α 109.8, β 92.8, γ 96.2
Its other atoms, in fractional coordinates:
Sb 0.500 0.448 0.996
Sb 0.952 0.254 0.420
Sb 0.891 0.963 0.586
Sb 0.502 0.451 0.496
Sb 0.956 0.257 0.920
Sb 0.563 0.742 0.330
O 0.196 0.985 0.185
O 0.794 0.864 0.724
O 0.766 0.137 0.236
O 0.271 0.299 0.329
O 0.264 0.719 0.732
O 0.384 0.612 0.943
O 0.183 0.400 0.091
O 0.637 0.268 0.023
O 0.956 0.787 0.943
O 0.075 0.094 0.973
O 0.503 0.916 0.974
O 0.815 0.431 0.388
O 0.689 0.568 0.680
O 0.227 0.994 0.691
O 0.653 0.839 0.193
O 0.777 0.142 0.732
O 0.273 0.306 0.825
O 0.225 0.710 0.225
O 0.388 0.605 0.425
O 0.183 0.407 0.588
O 0.639 0.274 0.528
O 0.900 0.764 0.435
O 0.065 0.100 0.492
O 0.553 0.941 0.483
O 0.820 0.437 0.893
O 0.676 0.562 0.185
The shared sites:
1 0.856 0.960 0.099
2 0.046 0.546 0.776
3 0.603 0.746 0.815
4 0.154 0.900 0.830
5 0.412 0.159 0.141
6 0.033 0.544 0.282
7 0.308 0.806 0.088
8 0.422 0.160 0.634

Each line gives the elements on the shared sites in that order, the space group before relaxing if it isn't P1, the number of arrangements that symmetry makes the same as this one, the relaxed volume in Å³/atom, and the energy in meV per atom above the lowest state of Mn3VSb3O13 that the search found. 

Mn Mn Mn V V Mn Mn Mn, ×2, 11.46, +35.2
Mn Mn Mn Mn V Mn V Mn, ×2, 11.50, +45.1
V Mn Mn Mn Mn Mn Mn V, ×2, 11.51, +36.1
Mn Mn Mn Mn V V Mn Mn, ×2, 11.39, +61.3
Mn Mn Mn Mn V Mn Mn V, ×2, 11.38, +66.5
V Mn Mn Mn Mn V Mn Mn, ×2, 11.51, +39.6
Mn Mn V Mn Mn Mn V Mn, ×2, 11.60, +5.7
V Mn Mn Mn Mn Mn V Mn, ×2, 11.58, +25.0
V Mn V Mn Mn Mn Mn Mn, P-1, ×1, 11.62, +6.9
Mn Mn Mn Mn Mn V V Mn, ×2, 11.50, +37.1
Mn V Mn Mn V Mn Mn Mn, P-1, ×1, 11.40, +72.6
Mn Mn Mn V Mn Mn V Mn, P-1, ×1, 11.57, +2.6
Mn Mn Mn Mn Mn Mn V V, ×2, 11.48, +31.5
Mn Mn V Mn V Mn Mn Mn, ×2, 11.50, +38.4
Mn Mn Mn Mn Mn V Mn V, P-1, ×1, 11.41, +63.1
V Mn Mn Mn V Mn Mn Mn, ×2, 11.51, +41.8

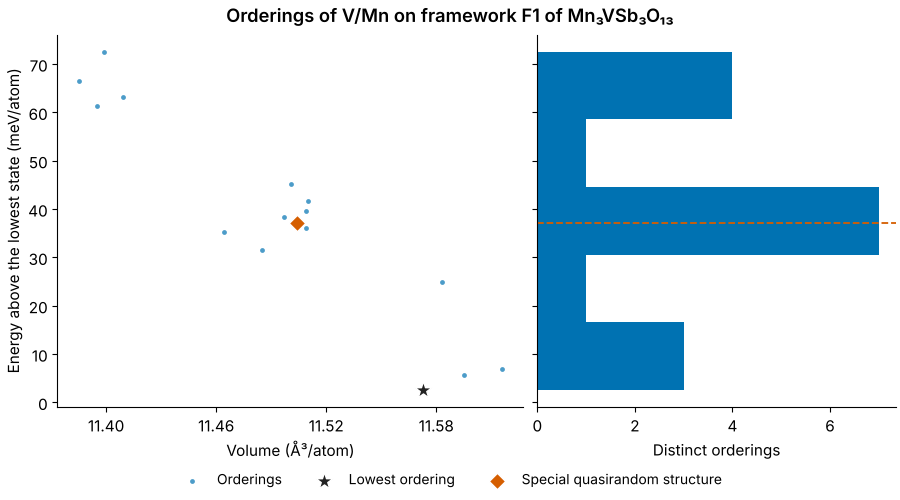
The 16 distinct orderings of V/Mn in the 40-atom cell of framework F1 lie from +2.6 to +72.6 meV/atom once relaxed. The special quasirandom structure lies at +37.1. The mean over all arrangements is +38.3.
